# Photoelasticity: MnSnN6O18, polymorph S1

The nominal charges in MnSnN6O18 are Mn +4, Sn +2, N +5 and O -2.

The modes are from r²SCAN+rVV10 with a Hubbard U of 3.92 eV on Mn, and the response to a field from HSE06, in our DFT code. The log of the vibrations tells of the spins and the U.

A strain changes the refractive indices. The photoelastic tensor p is the slope of the inverse of ε∞ against the strain.

The relaxed cell was strained in each of the six ways, in both senses, with the atoms held at their fractional places. The stress in GPa, positive in tension, and the forces in eV/Å are from r²SCAN+rVV10 with a Hubbard U of 3.92 eV on Mn on a mesh of 6×4×4 k-points. ε∞ is from HSE06 on a mesh of 3×2×2. Shears are engineering strains, and tensors are listed as xx, yy, zz, yz, xz and xy. Our DFT code returned:

```
strain xx +1%
stress 4.5507 1.3218 0.2677 -0.0521 0.0392 -0.0002
ε∞ 2.986182 2.967204 2.121828 -0.000618 0.000362 -0.000249
N1 -0.20542 -0.15639 0.00862
N2 -0.03919 0.14682 0.00443
N3 0.30899 0.21542 0.02886
N4 0.14393 -0.21180 -0.00921
N5 -0.05300 0.26114 -0.02508
N6 -0.17613 -0.24201 0.04179
O1 0.01325 -0.11549 -0.00457
O2 0.49313 0.19054 0.00139
O3 -0.52941 0.12509 0.01099
O4 0.67920 -0.22105 -0.04308
O5 -0.62472 0.23719 -0.05463
O6 -0.67035 -0.25300 -0.02906
O7 -0.56106 -0.16259 0.03726
O8 0.02792 -0.08050 0.02338
O9 0.48564 -0.15131 0.03958
O10 0.72247 0.22150 -0.04607
O11 -0.28757 -0.10048 0.01528
O12 0.34289 -0.04771 0.00381
O13 0.32163 0.09803 -0.00240
O14 -0.34280 0.05728 0.01726
O15 -0.06688 0.07728 0.04252
O16 -0.02139 0.10835 -0.01266
O17 -0.01376 0.10902 -0.00377
O18 0.05493 -0.10031 -0.03738
Mn1 -0.00782 -0.02146 -0.00411
Sn1 0.00552 0.01644 -0.00315

strain xx -1%
stress -4.9252 -1.4345 -0.3043 0.0576 -0.0414 -0.0002
ε∞ 2.951853 2.970405 2.125890 0.000614 -0.000357 0.000131
N1 0.21703 0.17963 -0.00932
N2 0.03714 -0.17321 -0.00350
N3 -0.31805 -0.24921 -0.03073
N4 -0.15297 0.24017 0.00904
N5 0.05660 -0.29332 0.02811
N6 0.18560 0.28245 -0.04630
O1 -0.01460 0.11898 0.00497
O2 -0.52941 -0.20798 -0.00214
O3 0.57515 -0.13981 -0.01143
O4 -0.73182 0.24174 0.04689
O5 0.67232 -0.25842 0.06029
O6 0.71867 0.27519 0.03076
O7 0.60693 0.17766 -0.04108
O8 -0.02839 0.07899 -0.02518
O9 -0.52234 0.16778 -0.04483
O10 -0.78027 -0.24495 0.05073
O11 0.31491 0.11612 -0.01833
O12 -0.38040 0.05573 -0.00427
O13 -0.34951 -0.10760 0.00481
O14 0.37115 -0.06601 -0.01810
O15 0.07250 -0.07750 -0.04655
O16 0.02060 -0.10698 0.01324
O17 0.01342 -0.10973 0.00343
O18 -0.05702 0.09474 0.04213
Mn1 0.00748 0.02278 0.00502
Sn1 -0.00470 -0.01723 0.00234

strain yy +1%
stress 1.3186 4.5540 0.2677 0.0506 -0.0393 -0.0002
ε∞ 2.967218 2.986170 2.121828 0.000600 -0.000355 0.000244
N1 0.06029 0.37590 0.01785
N2 -0.10163 -0.40415 -0.00004
N3 -0.00241 -0.19002 -0.02239
N4 0.13310 0.21056 0.03705
N5 -0.11393 -0.00144 0.03065
N6 0.04647 -0.00420 -0.01370
O1 -0.04545 -0.88721 -0.06514
O2 0.12191 0.24715 0.02277
O3 -0.15322 0.19330 0.01225
O4 0.21136 -0.26057 -0.00735
O5 -0.23390 0.29951 -0.01567
O6 -0.19049 -0.28202 -0.02200
O7 -0.11650 -0.22605 0.00552
O8 0.04047 -0.66544 0.00075
O9 0.19024 -0.24753 0.00367
O10 0.16635 0.25613 -0.02447
O11 -0.06737 -0.21590 0.02611
O12 0.10545 -0.10722 0.03636
O13 0.07845 0.21378 -0.01280
O14 -0.12557 0.13949 -0.03147
O15 -0.02708 0.38622 -0.00084
O16 0.02484 0.66941 0.05499
O17 -0.01686 0.89562 -0.04656
O18 0.01291 -0.40013 0.02174
Mn1 0.00795 0.02123 -0.00411
Sn1 -0.00538 -0.01640 -0.00314

strain yy -1%
stress -1.4373 -4.9226 -0.3043 -0.0593 0.0413 -0.0002
ε∞ 2.970417 2.951842 2.125891 -0.000631 0.000363 -0.000134
N1 -0.06046 -0.44288 -0.02285
N2 0.09704 0.46859 -0.00178
N3 0.00960 0.23789 0.02776
N4 -0.13775 -0.26277 -0.03968
N5 0.11644 0.03924 -0.03211
N6 -0.04906 -0.02678 0.01594
O1 0.04932 0.97237 0.07289
O2 -0.13155 -0.25490 -0.02336
O3 0.16036 -0.19643 -0.01507
O4 -0.22152 0.26816 0.00735
O5 0.24839 -0.30925 0.01690
O6 0.20109 0.29074 0.02279
O7 0.12474 0.23208 -0.00735
O8 -0.04529 0.73106 -0.00033
O9 -0.19768 0.25430 -0.00309
O10 -0.17729 -0.26620 0.02621
O11 0.07552 0.22691 -0.02744
O12 -0.11519 0.10490 -0.04283
O13 -0.08233 -0.21831 0.01423
O14 0.12878 -0.13853 0.03821
O15 0.03205 -0.43458 0.00111
O16 -0.03039 -0.73533 -0.06221
O17 0.01921 -0.97903 0.05094
O18 -0.01153 0.44448 -0.02358
Mn1 -0.00735 -0.02302 0.00503
Sn1 0.00484 0.01729 0.00234

strain zz +1%
stress 0.2637 0.2637 0.6931 0.0000 0.0000 0.0000
ε∞ 2.952790 2.952790 2.119281 0.000000 0.000000 0.000000
N1 0.00437 -0.00880 -0.00478
N2 -0.00615 0.00489 0.00550
N3 -0.00116 -0.00777 0.00550
N4 -0.00981 0.00062 -0.00478
N5 0.00731 0.00289 0.00550
N6 0.00544 0.00819 -0.00478
O1 -0.00530 0.00968 0.01348
O2 -0.03060 -0.00397 0.02015
O3 0.01874 -0.02452 0.02015
O4 -0.01577 -0.00238 0.01595
O5 0.01103 -0.00025 0.01348
O6 0.00583 0.01485 0.01595
O7 0.02417 -0.00500 -0.04247
O8 0.01186 0.02849 0.02015
O9 -0.00775 0.02343 -0.04247
O10 -0.00573 -0.00943 0.01348
O11 0.05886 -0.00541 0.06606
O12 -0.02474 0.05368 0.06606
O13 -0.05373 0.01034 -0.07942
O14 0.01791 -0.05170 -0.07942
O15 -0.03412 -0.04827 0.06606
O16 -0.01641 -0.01843 -0.04247
O17 0.00994 -0.01247 0.01595
O18 0.03582 0.04136 -0.07942
Mn1 0.00000 0.00000 0.00982
Sn1 0.00000 0.00000 0.00679

strain zz -1%
stress -0.3082 -0.3082 -0.7455 0.0000 0.0000 0.0000
ε∞ 2.985130 2.985130 2.128520 0.000000 0.000000 0.000000
N1 -0.00103 0.00623 0.00425
N2 0.00181 -0.00638 -0.00475
N3 0.00462 0.00476 -0.00475
N4 0.00591 -0.00222 0.00425
N5 -0.00644 0.00162 -0.00475
N6 -0.00488 -0.00401 0.00425
O1 0.00509 -0.00510 -0.01341
O2 0.03040 0.00407 -0.02049
O3 -0.01872 0.02429 -0.02049
O4 0.01473 0.00387 -0.01703
O5 -0.00697 -0.00186 -0.01341
O6 -0.00401 -0.01469 -0.01703
O7 -0.02364 0.00365 0.04285
O8 -0.01168 -0.02836 -0.02049
O9 0.00866 -0.02230 0.04285
O10 0.00187 0.00696 -0.01341
O11 -0.05888 0.00934 -0.06873
O12 0.02135 -0.05566 -0.06873
O13 0.05748 -0.00824 0.08351
O14 -0.02160 0.05390 0.08351
O15 0.03753 0.04632 -0.06873
O16 0.01498 0.01865 0.04285
O17 -0.01071 0.01082 -0.01703
O18 -0.03588 -0.04566 0.08351
Mn1 0.00000 0.00000 -0.01017
Sn1 0.00000 0.00000 -0.00846

strain yz +2%
stress -0.1272 0.0890 -0.0315 0.7555 0.0021 -0.0797
ε∞ 2.968678 2.968922 2.123731 0.008444 -0.000193 -0.003359
N1 0.10625 -0.00080 -0.02467
N2 0.07042 -0.03405 0.02715
N3 -0.08342 -0.04224 0.00100
N4 -0.00660 0.11320 -0.00237
N5 -0.01229 0.10410 -0.02726
N6 -0.04995 -0.03564 0.02789
O1 -0.00408 -0.09773 -0.01205
O2 -0.05496 0.02124 0.00604
O3 0.00587 0.04113 -0.01680
O4 0.03051 -0.03058 -0.02086
O5 0.03907 -0.04976 0.01251
O6 -0.00164 -0.03268 0.01160
O7 0.04290 0.01223 -0.01578
O8 -0.01192 -0.03023 0.00641
O9 -0.05096 0.01135 0.01872
O10 -0.02365 -0.03892 -0.00261
O11 -0.07481 0.05644 -0.05407
O12 0.01565 0.10521 0.08195
O13 0.05200 -0.04470 0.05327
O14 -0.04560 -0.08458 -0.07723
O15 0.02570 0.01003 -0.04026
O16 -0.00298 0.10127 0.00374
O17 0.01737 -0.05575 0.00605
O18 -0.03926 0.00359 0.03944
Mn1 0.02674 -0.00231 -0.00061
Sn1 0.02968 0.00020 -0.00119

strain yz -2%
stress 0.0920 -0.1304 -0.0316 -0.7632 0.0021 0.0815
ε∞ 2.969298 2.968251 2.123701 -0.008442 0.000153 0.003172
N1 -0.10437 0.00136 0.02517
N2 -0.07371 0.03022 -0.02660
N3 0.08903 0.03688 -0.00162
N4 0.00173 -0.11512 0.00428
N5 0.01484 -0.09833 0.02915
N6 0.04847 0.04079 -0.02863
O1 0.00216 0.09474 0.01052
O2 0.05825 -0.01974 -0.00681
O3 -0.00753 -0.03334 0.01275
O4 -0.03111 0.02909 0.01849
O5 -0.03616 0.05100 -0.01404
O6 0.00121 0.03206 -0.01400
O7 -0.04346 -0.01482 0.01775
O8 0.00907 0.02177 -0.01030
O9 0.05442 -0.01802 -0.01221
O10 0.02134 0.03718 0.00137
O11 0.07270 -0.05418 0.05024
O12 -0.01602 -0.12280 -0.09513
O13 -0.04720 0.04820 -0.04763
O14 0.03899 0.10254 0.09357
O15 -0.01781 -0.00388 0.03246
O16 0.00448 -0.09301 0.00111
O17 -0.01642 0.06223 -0.00770
O18 0.03479 -0.01578 -0.03037
Mn1 -0.02807 0.00073 -0.00059
Sn1 -0.02960 0.00020 -0.00122

strain xz +2%
stress 0.0599 -0.0983 -0.0316 0.0039 0.7572 -0.1106
ε∞ 2.971897 2.965616 2.123665 0.000180 0.008449 -0.000226
N1 0.05377 0.06908 0.01855
N2 0.04779 0.09021 0.01737
N3 0.06121 -0.06886 -0.03089
N4 -0.06484 -0.04037 -0.03110
N5 -0.08192 0.00806 0.01442
N6 0.08817 -0.08251 0.01340
O1 -0.02750 -0.00904 -0.00949
O2 0.00555 -0.01685 -0.01589
O3 -0.01873 0.04862 0.00022
O4 -0.04891 -0.00117 -0.00437
O5 -0.07287 0.03007 -0.00603
O6 -0.05071 -0.03255 -0.01626
O7 0.06499 0.05162 0.01164
O8 0.04551 0.02820 0.01127
O9 0.07127 -0.04431 0.01164
O10 -0.08363 -0.03130 0.01337
O11 0.05446 -0.04581 0.06578
O12 0.00379 0.03863 0.00745
O13 -0.03069 0.06856 -0.06195
O14 0.00313 -0.02138 -0.00681
O15 0.11532 0.04793 -0.08558
O16 -0.01310 0.00643 -0.01658
O17 -0.02153 -0.01473 0.01744
O18 -0.09962 -0.02209 0.08423
Mn1 -0.00085 -0.02661 -0.00062
Sn1 -0.00004 -0.02984 -0.00120

strain xz -2%
stress -0.1014 0.0629 -0.0316 0.0039 -0.7615 0.1088
ε∞ 2.965367 2.972146 2.123666 -0.000168 -0.008429 0.000420
N1 -0.04820 -0.07227 -0.01793
N2 -0.05583 -0.09086 -0.01671
N3 -0.05730 0.06661 0.03272
N4 0.06368 0.03718 0.03031
N5 0.08118 -0.00179 -0.01510
N6 -0.08811 0.08515 -0.01155
O1 0.02622 0.01320 0.00815
O2 0.00423 0.01587 0.01086
O3 0.01339 -0.04535 -0.00198
O4 0.05303 -0.00108 0.00246
O5 0.07260 -0.02914 0.00470
O6 0.04615 0.03199 0.01439
O7 -0.07506 -0.05242 -0.00473
O8 -0.04873 -0.03136 -0.01318
O9 -0.06648 0.04346 -0.00926
O10 0.08650 0.02968 -0.01499
O11 -0.06996 0.05363 -0.07849
O12 -0.00335 -0.04135 -0.01081
O13 0.05019 -0.07042 0.07700
O14 -0.01009 0.02365 0.01117
O15 -0.10566 -0.04386 0.07685
O16 0.01400 -0.00377 0.02062
O17 0.02206 0.01319 -0.02007
O18 0.09338 0.01240 -0.07260
Mn1 0.00219 0.02820 -0.00058
Sn1 -0.00004 0.02944 -0.00121

strain xy +2%
stress -0.1133 -0.1252 -0.0208 -0.0774 -0.1094 3.3592
ε∞ 2.969686 2.968973 2.124030 -0.000681 -0.001242 0.018776
N1 -0.29143 0.07393 0.06235
N2 0.30346 -0.25636 0.06785
N3 0.43624 0.00406 -0.03690
N4 -0.42808 0.35745 -0.04245
N5 0.60204 -0.24646 -0.02961
N6 -0.59780 0.11386 -0.02330
O1 -0.32734 -0.07971 0.01182
O2 0.37097 0.38234 -0.01627
O3 0.41538 -0.39254 0.02675
O4 -0.57048 0.51022 0.03120
O5 0.56793 -0.58558 0.05300
O6 -0.51345 -0.47510 -0.04563
O7 -0.33956 -0.31668 0.06173
O8 -0.28403 0.01486 -0.01202
O9 -0.40674 0.46504 -0.06311
O10 0.49117 0.40763 -0.05774
O11 -0.21406 -0.20031 -0.04887
O12 -0.17762 0.27486 0.03248
O13 0.19476 0.19674 0.06779
O14 0.17782 -0.28908 -0.04233
O15 0.22746 -0.03979 0.01204
O16 0.29858 0.07383 -0.00448
O17 0.31356 -0.00501 0.01798
O18 -0.23768 0.00635 -0.02219
Mn1 -0.04450 0.01578 0.00049
Sn1 0.03340 -0.01034 -0.00054

strain xy -2%
stress -0.1134 -0.1253 -0.0210 0.0837 0.1099 -3.3575
ε∞ 2.968916 2.969723 2.124029 0.000751 0.001216 -0.018761
N1 0.30477 -0.03233 -0.06040
N2 -0.29036 0.20938 -0.06242
N3 -0.45767 -0.04693 0.03358
N4 0.39756 -0.31818 0.03861
N5 -0.58893 0.22085 0.03010
N6 0.60570 -0.07850 0.01840
O1 0.32705 0.10885 -0.00912
O2 -0.40475 -0.42080 0.01394
O3 -0.38142 0.36390 -0.02525
O4 0.52517 -0.47445 -0.02958
O5 -0.51563 0.54018 -0.04777
O6 0.56106 0.51508 0.04992
O7 0.37031 0.34046 -0.06561
O8 0.28048 0.01015 0.00975
O9 0.36835 -0.42416 0.05730
O10 -0.53488 -0.43973 0.06392
O11 0.23270 0.23446 0.04466
O12 0.15158 -0.25242 -0.03161
O13 -0.21027 -0.22133 -0.06483
O14 -0.15567 0.26257 0.04119
O15 -0.21767 0.01560 -0.01749
O16 -0.29822 -0.09809 0.00257
O17 -0.31211 -0.02089 -0.01679
O18 0.23286 0.01099 0.02700
Mn1 0.04398 -0.01483 0.00049
Sn1 -0.03396 0.01013 -0.00054
```

For the strain xx, ε∞ xx has the slope (2.986182 − 2.951853)/0.02 = 1.7165. The slope of the inverse is −ε∞⁻¹ (slope) ε∞⁻¹. Here and for the indices, ε∞ is the unstrained one of the permittivity's run, from a mesh of 3×2×2, whose xx, yy, zz, yz, xz and xy are 2.9686, 2.9686, 2.1237, 0.0000, 0.0000, 0.0000. With the light's pairs xx, yy, zz, yz, xz and xy as rows and the strains as columns, and averaged over the symmetry, p with the atoms held is:

```
-0.195   0.018   0.183   0.002  -0.019  -0.002
 0.018  -0.195   0.183  -0.002   0.019   0.002
 0.045   0.045   0.102   0.000   0.000   0.000
 0.010  -0.010   0.000  -0.067  -0.001   0.006
-0.006   0.006   0.000   0.001  -0.067   0.010
 0.002  -0.002   0.000   0.019   0.002  -0.106
```

The strain's forces shift the atoms by the inverse of the force constants times those forces, and the Raman tensors turn the shifts into a further change of ε∞, 4π/V times their product. That adds:

```
 0.426   0.219   0.067  -0.007   0.015  -0.020
 0.219   0.426   0.067   0.007  -0.015   0.020
 0.216   0.216   0.082   0.000   0.000   0.000
-0.009   0.009   0.000   0.016   0.017  -0.004
 0.004  -0.004   0.000  -0.017   0.016  -0.009
 0.020  -0.020   0.000  -0.015  -0.007   0.103
```

So the whole tensor is:

```
 0.231   0.237   0.250  -0.005  -0.003  -0.022
 0.237   0.231   0.250   0.005   0.003   0.022
 0.261   0.261   0.184   0.000   0.000   0.000
 0.000   0.000   0.000  -0.051   0.016   0.002
-0.002   0.002   0.000  -0.016  -0.051   0.000
 0.022  -0.022   0.000   0.003  -0.005  -0.003
```

The strain xx was repeated from a mesh of 4×3×3, which returned these values of ε∞ for its two senses:

```
2.990152 2.971230 2.122004 -0.000617 0.000365 -0.000253
2.955887 2.974380 2.126058 0.000613 -0.000360 0.000135
```

Its largest entry is p₃₂ = 0.261. The entries with the atoms held miss the crystal's symmetry by up to 0.0002, the tests of the frequencies move the ions' part by up to 0.0006, and an error of 1% in every Raman tensor, half of the largest change that the finer mesh made in a tensor's square, by up to 0.0058. That repeat moves its column by up to 0.0004. In quadrature, and rounded up, that is ±0.006. The cutoff and the size of the strains weren't tested.

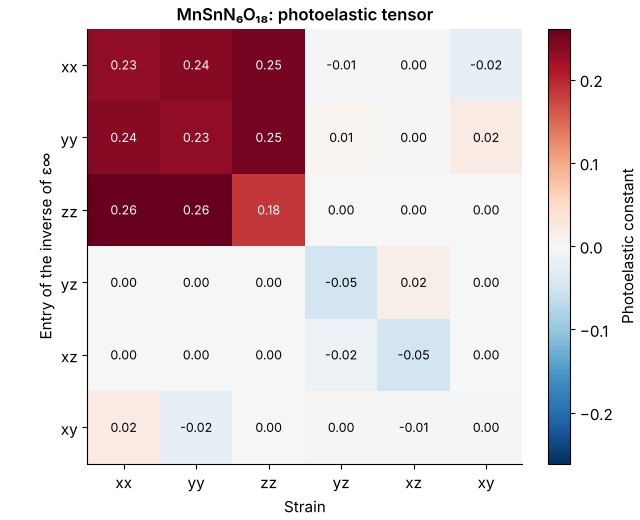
The photoelastic constants of polymorph S1 of MnSnN6O18, with the atoms free: the change of each entry of the inverse of ε∞ for each strain.

The same stresses and forces give the elastic constants in GPa, with the atoms free:

```
63.6  18.4  14.5   1.5  -1.3   0.0
18.4  63.6  14.5  -1.5   1.3   0.0
14.5  14.5  34.4   0.0   0.0   0.0
 1.5  -1.5   0.0  16.8   0.0   1.3
-1.3   1.3   0.0   0.0  16.8   1.5
 0.0   0.0   0.0   1.3   1.5  22.6
```

Their inverse gives the strains for a pressure of 1 GPa as -0.8287, -0.8287, -2.2111, 0.0000, 0.0000, 0.0000%. Through p, ε∞ then changes by 0.08302, 0.08302 and 0.03790 along x, y and z, and over 2n that is 0.02409, 0.02409 and 0.01300 in the index for each GPa.

Sound bends light in proportion to n⁶p²/ρv³. The density ρ is 3045 kg/m³, and the speed v of a compression along each axis, taken as √(C/ρ) with that axis's own constant, is 4571, 4571 and 3359 m/s. With the light's polarisation as rows and the sound's direction as columns, the figures in 10⁻¹⁵ s³/kg are:

```
 4.80   5.07  14.22
 5.07   4.80  14.22
 2.25   2.25   2.82
```

That leaves out the coupling to shear waves along an axis of low symmetry.

The error bars are numerical, and rounded up. They leave out the functional's own error, which is usually the larger, and all effects of temperature.

These are this log's own runs. The modes and the unstrained crystal's tensors are from those of the earlier logs, whose wall times name their builds.

```
Our DFT code, r²SCAN+rVV10+U with spin, the stress and forces of a strained cell: 26 atoms (P3 at rest), 6×4×4 k-points, 500 eV, 16 s (median of 12 runs) on one NVIDIA H100 GPU
Our DFT code, HSE06 with spin, ε∞ of a strained cell: 26 atoms (P3 at rest), 3×2×2 k-points, 500 eV, 48 s (median of 12 runs) on one NVIDIA H100 GPU
Our DFT code, HSE06 with spin, ε∞ of a strained cell, from a finer mesh: 26 atoms (P3 at rest), 4×3×3 k-points, 500 eV, 114 s (median of 2 runs) on one NVIDIA H100 GPU
```
